# Local structure and the atoms' vibrations: PoGeO3, polymorph S7

The nominal charges in PoGeO3 are Po +2, Ge +4 and O -2.

The potential here is PET-MAD (pet-mad-s v1.6.0), an open one that learned r²SCAN and covers these elements. It has no spin–orbit coupling, and no bar covers that. Po is given a mass of 208.98, and the heat and damage of radioactive decay are left out.

Total scattering and X-ray absorption fine structure see distances between atoms, blurred by vibration. Neighbours tend to move together, so the blur is less than their separate motions would give. For two atoms joined by the unit vector d, the mean square relative displacement is σ² = d·U₁·d + d·U₂·d − 2⟨(d·u₁)(d·u₂)⟩, where U is an atom's own mean square displacement and the last term is summed over all the phonons with their phases.

## Polymorph S7

The phonons are PET-MAD's, from a supercell of 340 atoms and a mesh of 12×10×6 wave vectors. Distances are those of its static structure, with no thermal expansion.

### Near contacts

Each row is a set of contacts that symmetry makes equal, in the first shell of its two elements. Two elements are listed if their shortest distance is within 1.25 times the larger of their nearest-neighbour distances. A shell ends at the widest gap in their distances that begins within 1.35 times the shortest. σ² is in Å². The last column is the share of the two atoms' separate motion at 300 K that their moving together removes.

| Pair | Length (Å) | In the primitive cell | σ² at 20 K | σ² at 100 K | σ² at 200 K | σ² at 300 K | σ² at 450 K | σ² at 600 K | Correlation |
| --- | --- | --- | --- | --- | --- | --- | --- | --- | --- |
| Ge–O | 1.822 | 1 | 0.0022 | 0.0022 | 0.0023 | 0.0026 | 0.0032 | 0.0039 | 70% |
| Ge–O | 1.822 | 1 | 0.0022 | 0.0022 | 0.0024 | 0.0026 | 0.0032 | 0.0040 | 70% |
| Ge–O | 1.828 | 1 | 0.0022 | 0.0022 | 0.0024 | 0.0027 | 0.0034 | 0.0041 | 69% |
| Ge–O | 1.829 | 1 | 0.0022 | 0.0022 | 0.0024 | 0.0027 | 0.0034 | 0.0041 | 69% |
| Ge–O | 1.880 | 1 | 0.0025 | 0.0026 | 0.0029 | 0.0033 | 0.0042 | 0.0053 | 65% |
| Ge–O | 1.880 | 1 | 0.0025 | 0.0026 | 0.0028 | 0.0033 | 0.0042 | 0.0053 | 66% |
| Ge–O | 1.882 | 1 | 0.0026 | 0.0026 | 0.0029 | 0.0034 | 0.0043 | 0.0054 | 65% |
| Ge–O | 1.883 | 1 | 0.0026 | 0.0026 | 0.0029 | 0.0034 | 0.0043 | 0.0054 | 65% |
| Ge–O | 1.887 | 1 | 0.0025 | 0.0025 | 0.0027 | 0.0032 | 0.0040 | 0.0050 | 61% |
| Ge–O | 1.888 | 1 | 0.0025 | 0.0025 | 0.0028 | 0.0032 | 0.0041 | 0.0050 | 60% |
| Ge–O | 1.890 | 1 | 0.0025 | 0.0025 | 0.0028 | 0.0032 | 0.0041 | 0.0051 | 60% |
| Ge–O | 1.891 | 1 | 0.0025 | 0.0025 | 0.0028 | 0.0032 | 0.0041 | 0.0051 | 60% |
| Ge–O | 1.902 | 1 | 0.0027 | 0.0028 | 0.0031 | 0.0037 | 0.0047 | 0.0060 | 57% |
| Ge–O | 1.902 | 1 | 0.0027 | 0.0028 | 0.0031 | 0.0037 | 0.0048 | 0.0060 | 57% |
| Ge–O | 1.910 | 1 | 0.0027 | 0.0028 | 0.0031 | 0.0037 | 0.0047 | 0.0060 | 58% |
| Ge–O | 1.911 | 1 | 0.0027 | 0.0028 | 0.0031 | 0.0037 | 0.0048 | 0.0060 | 57% |
| Ge–O | 1.935 | 1 | 0.0028 | 0.0029 | 0.0033 | 0.0040 | 0.0053 | 0.0066 | 59% |
| Ge–O | 1.935 | 1 | 0.0028 | 0.0029 | 0.0033 | 0.0040 | 0.0052 | 0.0066 | 60% |
| Ge–O | 1.947 | 1 | 0.0029 | 0.0030 | 0.0035 | 0.0043 | 0.0056 | 0.0071 | 57% |
| Ge–O | 1.950 | 1 | 0.0030 | 0.0031 | 0.0036 | 0.0043 | 0.0057 | 0.0072 | 57% |
| Ge–O | 1.955 | 1 | 0.0030 | 0.0031 | 0.0036 | 0.0044 | 0.0058 | 0.0074 | 56% |
| Ge–O | 1.958 | 1 | 0.0030 | 0.0031 | 0.0036 | 0.0045 | 0.0059 | 0.0075 | 55% |
| Ge–O | 1.970 | 1 | 0.0031 | 0.0032 | 0.0038 | 0.0047 | 0.0062 | 0.0079 | 53% |
| Ge–O | 1.970 | 1 | 0.0031 | 0.0032 | 0.0038 | 0.0046 | 0.0062 | 0.0079 | 53% |
| Po–O | 2.100 | 1 | 0.0022 | 0.0023 | 0.0027 | 0.0032 | 0.0042 | 0.0053 | 69% |
| Po–O | 2.101 | 1 | 0.0022 | 0.0023 | 0.0027 | 0.0032 | 0.0042 | 0.0052 | 69% |
| Po–O | 2.181 | 1 | 0.0027 | 0.0029 | 0.0035 | 0.0044 | 0.0060 | 0.0076 | 65% |
| Po–O | 2.187 | 1 | 0.0028 | 0.0030 | 0.0037 | 0.0046 | 0.0063 | 0.0080 | 63% |
| Po–O | 2.296 | 1 | 0.0030 | 0.0036 | 0.0049 | 0.0064 | 0.0090 | 0.0117 | 44% |
| Po–O | 2.297 | 1 | 0.0030 | 0.0036 | 0.0049 | 0.0065 | 0.0090 | 0.0117 | 44% |
| Po–O | 2.338 | 1 | 0.0032 | 0.0039 | 0.0054 | 0.0073 | 0.0102 | 0.0133 | 38% |
| Po–O | 2.339 | 1 | 0.0032 | 0.0039 | 0.0054 | 0.0073 | 0.0103 | 0.0133 | 38% |
| Po–O | 2.486 | 1 | 0.0031 | 0.0037 | 0.0051 | 0.0067 | 0.0094 | 0.0121 | 35% |
| Po–O | 2.487 | 1 | 0.0032 | 0.0038 | 0.0052 | 0.0069 | 0.0097 | 0.0125 | 34% |
| Po–O | 2.650 | 1 | 0.0045 | 0.0057 | 0.0085 | 0.0117 | 0.0168 | 0.0221 | 28% |
| Po–O | 2.661 | 1 | 0.0045 | 0.0056 | 0.0083 | 0.0115 | 0.0165 | 0.0217 | 30% |

Where a shell is narrow, a measurement sees its thermal σ² and the static variance of its lengths added together. By kind, and split at any gap of over 0.2 Å, these are:

| Pair | Contacts in the primitive cell | Mean length (Å) | Static variance (Å²) | Thermal σ² at 20 K (Å²) | At 300 K | Range of lengths (Å) | Range of σ² at 300 K |
| --- | --- | --- | --- | --- | --- | --- | --- |
| Ge–O | 24 | 1.901 | 0.0020 | 0.0026 | 0.0036 | 1.822 to 1.970 | 0.0026 to 0.0047 |
| Po–O | 12 | 2.344 | 0.0341 | 0.0031 | 0.0066 | 2.100 to 2.661 | 0.0032 to 0.0117 |

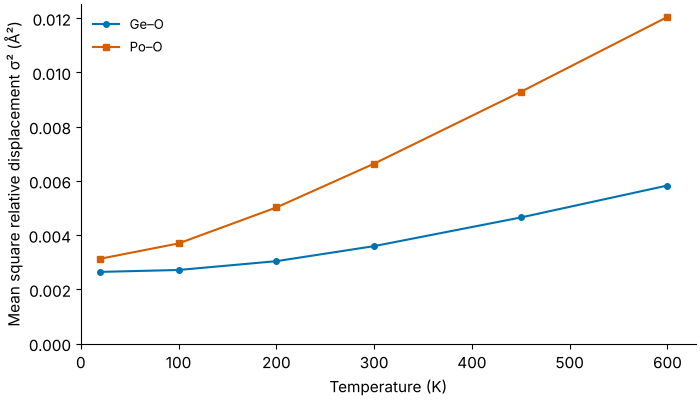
The mean σ² of each kind of near contact in S7. A stiff bond has a small value that rises slowly.

### Pair distribution

Every pair within 13.5 Å adds a Gaussian of variance σ² at its distance. With ρᵢⱼ(r) the pairs of two elements per Å and per atom, each counted from both of its atoms, ρ the atoms per Å³ and w an element's weight, G(r) = Σ wᵢ·wⱼ·ρᵢⱼ(r)/(⟨w⟩²·r) − 4πr·ρ. Here ρ = 1/14.190. For X-rays w is taken as the atomic number. At 300 K, in 1/Å²:

| r (Å) | X-rays |
| --- | --- |
| 1.20 | −1.06 |
| 1.30 | −1.15 |
| 1.40 | −1.24 |
| 1.50 | −1.33 |
| 1.60 | −1.42 |
| 1.70 | −1.47 |
| 1.80 | −0.59 |
| 1.90 | 0.49 |
| 2.00 | −0.78 |
| 2.10 | −0.96 |
| 2.20 | −1.09 |
| 2.30 | −1.22 |
| 2.40 | −1.47 |
| 2.50 | −1.58 |
| 2.60 | −1.75 |
| 2.70 | −1.78 |
| 2.80 | −1.02 |
| 2.90 | 0.39 |
| 3.00 | 1.34 |
| 3.10 | 0.01 |
| 3.20 | −1.22 |
| 3.30 | 0.38 |
| 3.40 | 1.08 |
| 3.50 | 0.65 |
| 3.60 | 2.36 |
| 3.70 | 3.41 |
| 3.80 | 2.68 |
| 3.90 | 0.57 |
| 4.00 | −1.55 |
| 4.10 | −2.44 |
| 4.20 | −2.58 |
| 4.30 | −1.24 |
| 4.40 | 1.08 |
| 4.50 | 2.77 |
| 4.60 | 3.30 |
| 4.70 | 2.45 |
| 4.80 | 1.08 |
| 4.90 | 0.60 |
| 5.00 | −0.61 |
| 5.10 | −1.57 |
| 5.20 | −1.54 |
| 5.30 | −0.20 |
| 5.40 | 0.06 |
| 5.50 | −0.89 |
| 5.60 | −0.70 |
| 5.70 | 0.22 |
| 5.80 | 0.35 |
| 5.90 | −0.16 |
| 6.00 | −0.69 |
| 6.10 | −0.84 |
| 6.20 | −1.02 |
| 6.30 | −2.16 |
| 6.40 | −2.78 |
| 6.50 | −1.95 |
| 6.60 | −0.40 |
| 6.70 | 0.80 |
| 6.80 | 1.59 |
| 6.90 | 1.31 |
| 7.00 | −0.82 |
| 7.10 | −1.77 |
| 7.20 | −0.62 |
| 7.30 | 0.70 |
| 7.40 | 2.57 |
| 7.50 | 3.73 |
| 7.60 | 2.03 |
| 7.70 | 1.65 |
| 7.80 | 1.33 |
| 7.90 | 0.28 |
| 8.00 | 0.87 |

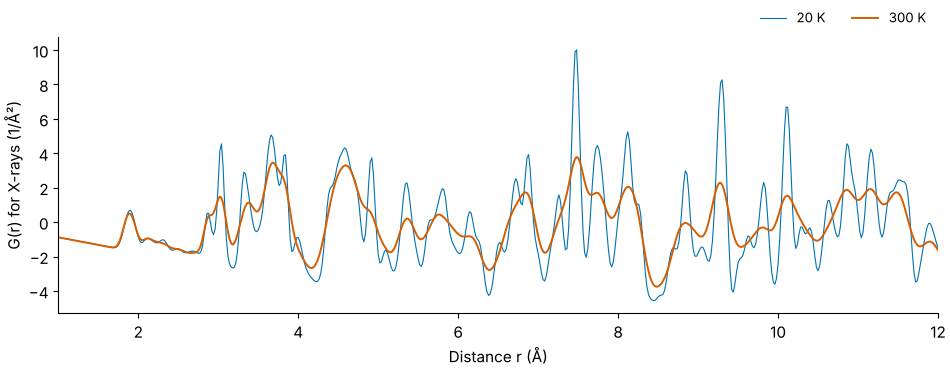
The reduced pair distribution function of S7 at 20 and 300 K, weighted for X-rays. The peaks' widths come from harmonic vibration alone, with no instrument's blur.

### Kinetic energies and isotopes

An atom's kinetic energy K is half of its share of every mode's energy, and its mean force constant is its mass times its mean square angular frequency. K exceeds the classical 3kT/2 by an amount that, when hot, goes as the force constant over the mass, so among one element's sites the stiffest draws the heavy isotopes most. Modes too soft to count elsewhere are given their classical energy here. For a nominal isotope one unit heavier than the element's mean mass m, whether or not it has one, ln β = (K/kT − 3/2)/(m + 1), to first order in the mass. For the first site below at 300 K that is (56.375/25.852 − 1.5)/(16.00 + 1) = 40.04×10⁻³. Between two phases at equilibrium the difference of their 1000 ln β is the vibrational part of the fractionation, per thousand. In the heaviest elements the nucleus's size matters more.

| Element | Atoms | Nearest neighbour (Å) | K at 20 K (meV) | K at 300 K | K at 600 K | Force constant (N/m) | 1000 ln β at 300 K | At 600 K |
| --- | --- | --- | --- | --- | --- | --- | --- | --- |
| O | 1 | 1.888 | 46.081 | 56.375 | 87.075 | 249 | 40.04 | 10.83 |
| O | 1 | 1.887 | 46.129 | 56.407 | 87.092 | 249 | 40.11 | 10.85 |
| O | 1 | 1.880 | 42.717 | 54.426 | 85.998 | 220 | 35.61 | 9.61 |
| O | 1 | 1.829 | 37.964 | 52.521 | 85.071 | 197 | 31.27 | 8.55 |
| O | 1 | 1.880 | 42.661 | 54.404 | 85.987 | 220 | 35.56 | 9.59 |
| O | 1 | 1.828 | 37.944 | 52.507 | 85.062 | 197 | 31.24 | 8.54 |
| O | 1 | 1.822 | 39.477 | 52.842 | 85.161 | 199 | 32.00 | 8.65 |
| O | 1 | 1.882 | 42.151 | 54.076 | 85.802 | 215 | 34.81 | 9.38 |
| O | 1 | 1.822 | 39.172 | 52.660 | 85.058 | 196 | 31.59 | 8.54 |
| O | 1 | 1.883 | 42.151 | 54.075 | 85.801 | 215 | 34.81 | 9.38 |
| O | 1 | 1.890 | 45.863 | 56.233 | 86.992 | 246 | 39.72 | 10.74 |
| O | 1 | 1.891 | 45.949 | 56.285 | 87.021 | 247 | 39.84 | 10.77 |
| Ge | 1 | 1.880 | 25.775 | 45.601 | 81.148 | 422 | 3.58 | 0.94 |
| Ge | 1 | 1.822 | 25.722 | 45.387 | 81.024 | 407 | 3.47 | 0.91 |
| Ge | 1 | 1.822 | 25.755 | 45.404 | 81.034 | 408 | 3.48 | 0.91 |
| Ge | 1 | 1.880 | 25.817 | 45.620 | 81.158 | 423 | 3.59 | 0.95 |
| Po | 1 | 2.100 | 9.854 | 39.934 | 78.148 | 198 | not calculated | not calculated |
| Po | 1 | 2.296 | 8.031 | 39.453 | 77.897 | 114 | not calculated | not calculated |
| Po | 1 | 2.297 | 8.015 | 39.453 | 77.898 | 114 | not calculated | not calculated |
| Po | 1 | 2.101 | 9.845 | 39.930 | 78.146 | 197 | not calculated | not calculated |

## Limits

The motion is harmonic, so the peaks are symmetric. These values have no error bar of their own. As relaxed in the potential, S7 has only the symmetry P1 within the tolerance used, so tensors' entries that DFT's Cc forbids, and small differences between its equal sites, shouldn't be trusted. This potential isn't exactly invariant under rotation, so that need not be a real distortion. No separate long-range electric term is added to the phonons, so the splitting of longitudinal from transverse optical modes is missing at Γ and rough near it. No neutron scattering length is tabulated for Po in pymatgen, so no G(r) is given for neutrons.
